# The vibrations of Na2Li2TiSiF12

The nominal charges in Na2Li2TiSiF12 are Na +1, Li +1, Ti +4, Si +4 and F -1. These are the harmonic vibrations of its low states, in a learned interatomic potential.

## S1, at 0.0 meV/atom

Harmonic phonons, in a supercell of 144 atoms: the mean frequency is 9.94 THz and the highest 24.99 THz.
This small supercell only interpolates most wave vectors, so imaginary modes in it are weak evidence of instability. They came out at q = (0, 0.5, 0), 3.05i THz (its cell is too large to follow); q = (0, 0.5, 0.5), 3.04i THz (its cell is too large to follow); q = (0.5, 0.5, 0.5), 2.08i THz (its cell is too large to follow); q = (0.5, 0.5, 0), 1.63i THz (its cell is too large to follow).
On the mesh, 1.2% of the modes came out below 0.3i THz. Imaginary modes count as real in what follows.
The zero-point energy is 61.9 meV/atom. The vibrational free energy is 30.0 meV/atom at 300 K and -193.8 at 900 K, with entropies of 2.62 and 5.59 k per atom.

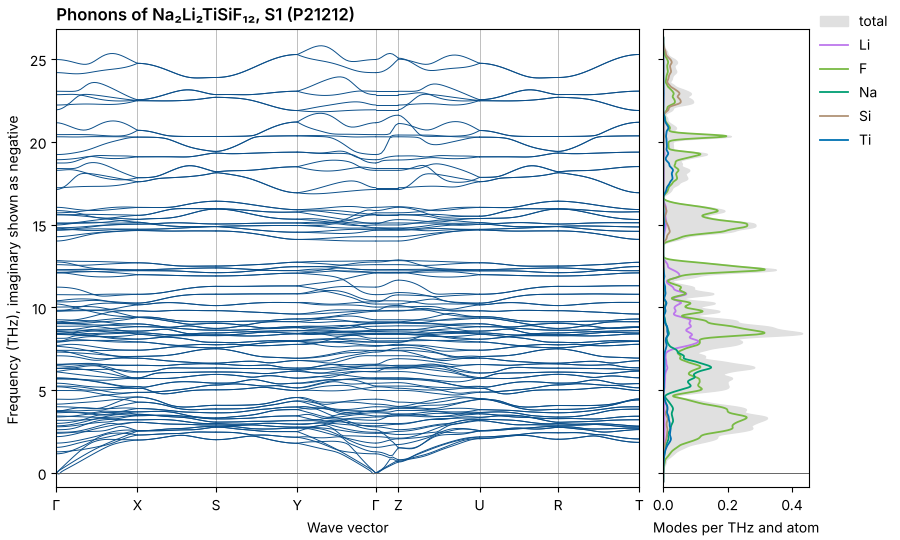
The phonon dispersion of S1, the lowest state, and its density of states by element, from finite displacements in a supercell of 1152 atoms in the learned potential, with no splitting of longitudinal and transverse optical modes at Γ. No branch is imaginary by more than 0.1i THz. The search's smaller supercell had given 3.05i THz at q = (0, 0.5, 0), which this one doesn't bear out. The top tenth of the frequency range, which ends near 25.8 THz, is 61% Si and 36% F by kinetic energy, and the lowest 15% of the modes are 75% F.

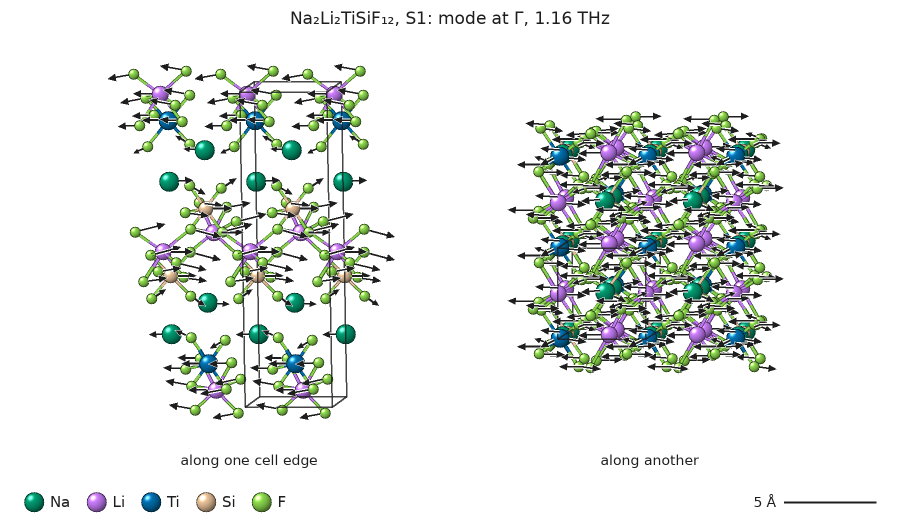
The lowest optical mode at Γ, in S1: 1.16 THz (39 cm⁻¹). By kinetic energy it is 67% F and 12% Ti. The arrows give the atoms' displacements, much enlarged and seen along two edges of the cell. Those under 15% of the largest are left out.

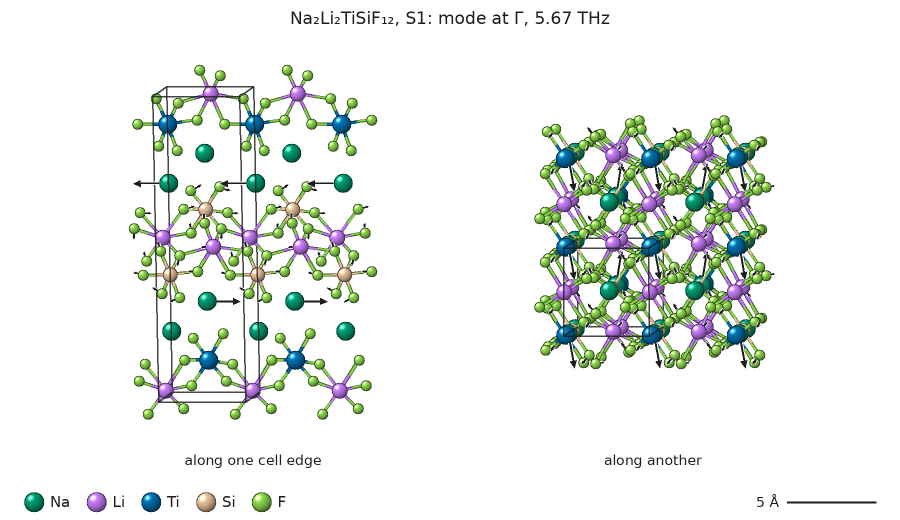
The mode at Γ in which Na carries most of the motion, in S1: 5.67 THz (189 cm⁻¹). By kinetic energy it is 69% Na and 28% F. The arrows give the atoms' displacements, much enlarged and seen along two edges of the cell. Those under 15% of the largest are left out.

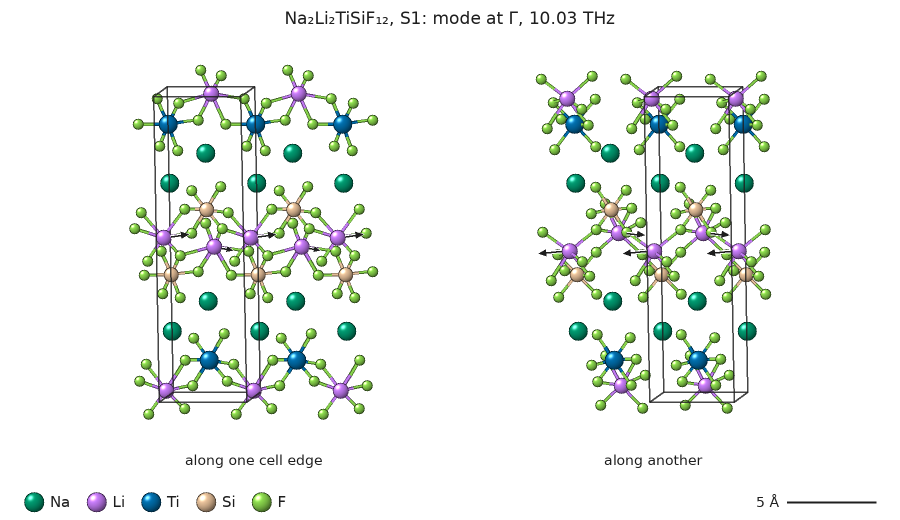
The mode at Γ in which Li carries most of the motion, in S1: 10.03 THz (334 cm⁻¹). By kinetic energy it is 84% Li and 12% F. The arrows give the atoms' displacements, much enlarged and seen along two edges of the cell. Those under 15% of the largest are left out.

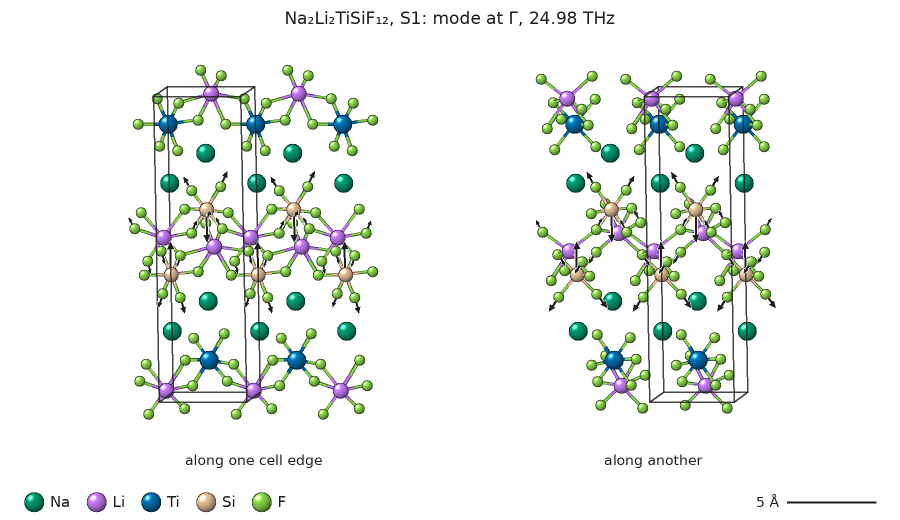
The highest mode at Γ, in S1: 24.98 THz (833 cm⁻¹). By kinetic energy it is 64% Si and 35% F. The arrows give the atoms' displacements, much enlarged and seen along two edges of the cell. Those under 15% of the largest are left out.

## S14, at +1.5 meV/atom

Harmonic phonons, in a supercell of 72 atoms: the mean frequency is 10.02 THz and the highest 24.68 THz.
This small supercell only interpolates most wave vectors, so imaginary modes in it are weak evidence of instability. They came out at q = (0, 0.5, 0), 2.07i THz (its cell is too large to follow); q = (0.5, 0.5, 0), 1.79i THz (its cell is too large to follow); q = (0.5, 0, 0), 1.78i THz (its cell is too large to follow); q = (0, 0.5, 0.5), 1.61i THz (its cell is too large to follow).
On the mesh, 1.4% of the modes came out below 0.3i THz. Imaginary modes count as real in what follows.
The zero-point energy is 62.4 meV/atom. The vibrational free energy is 30.7 meV/atom at 300 K and -191.8 at 900 K, with entropies of 2.60 and 5.57 k per atom.

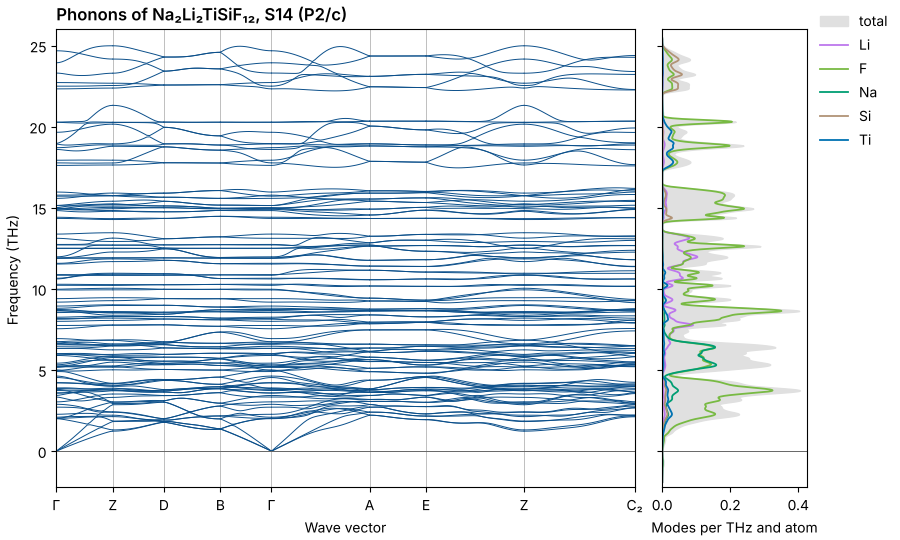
The phonon dispersion of S14, at +1.5 meV/atom, and its density of states by element, from finite displacements in a supercell of 576 atoms in the learned potential, with no splitting of longitudinal and transverse optical modes at Γ. No branch is imaginary. The search's smaller supercell had given 2.07i THz at q = (0, 0.5, 0), which this one doesn't bear out. The top tenth of the frequency range, which ends near 24.9 THz, is 60% Si and 36% F by kinetic energy, and the lowest 15% of the modes are 73% F.

## S18, at +1.8 meV/atom

Harmonic phonons, in a supercell of 72 atoms: the mean frequency is 10.05 THz and the highest 24.54 THz.
This small supercell only interpolates most wave vectors, so imaginary modes in it are weak evidence of instability. They came out at q = (0.5, 0, 0), 2.86i THz (its cell is too large to follow); q = (0.5, 0.5, 0), 1.75i THz (its cell is too large to follow); q = (0.5, 0, 0.5), 1.74i THz (its cell is too large to follow).
On the mesh, 1.2% of the modes came out below 0.3i THz. Imaginary modes count as real in what follows.
The zero-point energy is 62.5 meV/atom. The vibrational free energy is 31.0 meV/atom at 300 K and -191.2 at 900 K, with entropies of 2.59 and 5.56 k per atom.

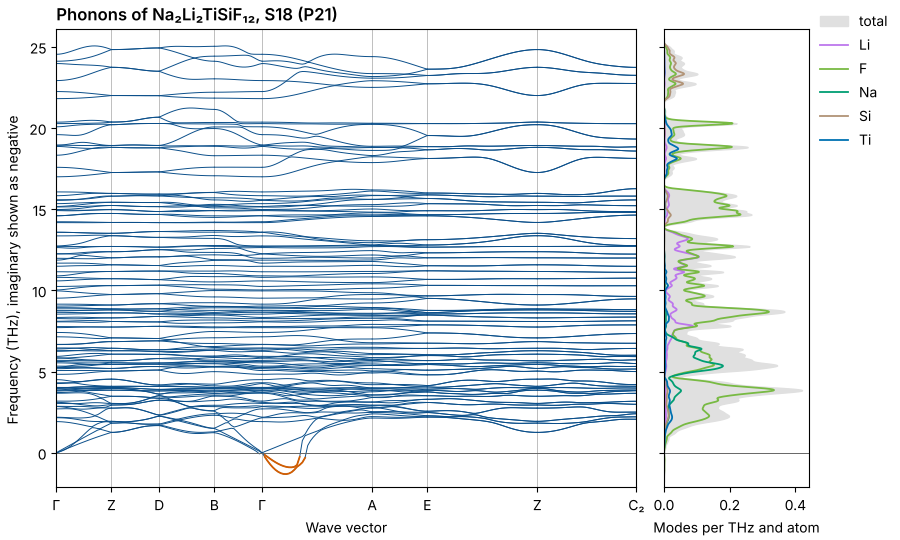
The phonon dispersion of S18, at +1.8 meV/atom, and its density of states by element, from finite displacements in a supercell of 576 atoms in the learned potential, with no splitting of longitudinal and transverse optical modes at Γ. A branch dips to 1.31i THz, but only where it is interpolated: at the wave vectors that the supercell holds, none is imaginary. The search's smaller supercell had given 2.86i THz at q = (0.5, 0, 0), which this one doesn't bear out. The top tenth of the frequency range, which ends near 25.1 THz, is 60% Si and 36% F by kinetic energy, and the lowest 15% of the modes are 72% F.
